# The vibrations under pressure: TiRe6Si2O18, polymorph S1 (part 2 of 2)

Calculated with our DFT code (r²SCAN+rVV10).

The nominal charges in TiRe6Si2O18 are Ti +4, Re +4, Si +4 and O -2.

## The squeezed cell

```
Re1 moved by 0.00472 0.00000 0.01424
O1 -0.00135 -0.00253 -0.00503
O2 -0.00117 -0.00036 -0.00907
O3 -0.04232 0.01998 0.10527
O4 0.01988 0.07431 0.12051
O5 -0.00483 -0.00601 -0.01276
O6 -0.00365 -0.00600 -0.00990
O7 -0.00165 -0.00158 -0.01065
O8 0.09220 0.04276 0.14180
O9 0.00700 -0.00016 -0.00994
O10 -0.04030 -0.02182 0.10448
O11 0.00860 -0.00343 -0.01239
O12 0.02214 -0.07513 0.12112
O13 -0.00140 0.00211 -0.00477
O14 0.00136 0.00349 -0.00875
O15 0.00252 0.00016 -0.00481
O16 0.10024 -0.04011 0.14598
O17 -0.00359 0.00643 -0.01016
O18 -0.00523 0.00791 -0.01437
Si1 0.00526 0.01214 0.05630
Si2 0.00581 -0.01257 0.05601
Ti1 0.00012 0.00000 0.02671
Re1 -0.20016 0.00008 -0.66251
Re2 -0.00018 -0.00043 0.01995
Re3 -0.00016 0.00045 0.01405
Re4 0.00038 -0.00001 0.01739
Re5 0.04013 0.00037 -0.16597
Re6 0.00036 -0.00003 0.01154

Re2 moved by 0.00472 0.00000 0.01424
O1 -0.00058 -0.00235 -0.00756
O2 0.02681 -0.07295 0.11845
O3 0.00184 0.00016 -0.00688
O4 -0.00313 -0.00378 -0.01051
O5 -0.00397 -0.00644 -0.01004
O6 0.00708 0.06617 0.12740
O7 0.08794 0.04714 0.14095
O8 -0.00099 -0.00195 -0.00708
O9 -0.02936 -0.02600 0.11320
O10 0.00591 -0.00303 -0.01014
O11 0.00726 -0.00011 -0.00985
O12 -0.00106 0.00150 -0.00683
O13 -0.00403 0.00110 -0.00911
O14 -0.04540 0.01555 0.10363
O15 0.00297 0.00314 -0.00727
O16 -0.00422 0.00544 -0.01201
O17 0.09082 -0.02933 0.15061
O18 -0.00357 0.00659 -0.00995
Si1 0.00008 0.00010 0.02661
Si2 0.00557 0.01177 0.04985
Ti1 0.00845 -0.01403 0.05790
Re1 -0.00016 0.00045 0.01684
Re2 -0.18658 0.00002 -0.65024
Re3 0.00047 -0.00005 0.01267
Re4 0.03717 0.00093 -0.18524
Re5 0.00036 -0.00001 0.01433
Re6 0.00030 -0.00002 0.01029

Re2 moved by -0.00472 0.00000 -0.01424
O1 0.00283 0.00638 0.01275
O2 -0.02249 0.06855 -0.11632
O3 -0.00523 -0.00016 0.00939
O4 0.00150 0.00087 0.00827
O5 0.00036 0.00019 0.00649
O6 -0.01018 -0.06814 -0.13090
O7 -0.09380 -0.04096 -0.14347
O8 0.00269 0.00491 0.00961
O9 0.03286 0.02380 -0.11670
O10 -0.00269 0.00310 0.00796
O11 -0.00002 0.00011 0.00630
O12 0.00277 -0.00444 0.00935
O13 0.00635 -0.00505 0.01414
O14 0.03930 -0.01725 -0.10140
O15 -0.00753 -0.00309 0.01234
O16 0.00264 -0.00258 0.00974
O17 -0.08349 0.03325 -0.14872
O18 -0.00005 -0.00032 0.00639
Si1 -0.00009 -0.00010 -0.02642
Si2 -0.00618 -0.01221 -0.05135
Ti1 -0.00812 0.01363 -0.05721
Re1 0.00018 -0.00043 -0.01716
Re2 0.18691 0.00003 0.65545
Re3 -0.00048 0.00005 -0.01843
Re4 -0.03736 -0.00008 0.19051
Re5 -0.00038 -0.00003 -0.01459
Re6 -0.00031 -0.00002 -0.01604
```

## The stretched cell

Its vectors, as rows in Å, are:

```
 4.6319   0.0000   0.0000
-2.3159   4.0113   0.0000
 0.0000   0.0000  13.9797
```

It returned this stress in GPa, positive in tension:

```
3.7325  0.0000  0.0000
0.0000  3.7325  0.0000
0.0000  0.0000  3.7378
```

So its pressure is -3.7416 GPa from the relaxed cell's 0.0074, at a volume +1.20% from it. The largest force left on an atom is 4.0 meV/Å. Its displaced cells returned these forces in eV/Å, with the shifts in Å:

```
at rest
O1 0.00113 0.00196 0.00249
O2 0.00183 -0.00316 0.00172
O3 -0.00165 0.00000 0.00106
O4 -0.00083 -0.00143 -0.00106
O5 -0.00183 -0.00316 -0.00172
O6 -0.00113 -0.00196 -0.00249
O7 0.00183 0.00316 0.00172
O8 0.00083 0.00143 0.00106
O9 0.00226 0.00000 -0.00249
O10 0.00165 0.00000 -0.00106
O11 0.00365 0.00000 -0.00172
O12 0.00083 -0.00143 0.00106
O13 0.00113 -0.00196 0.00249
O14 -0.00365 0.00000 0.00172
O15 -0.00226 0.00000 0.00249
O16 -0.00083 0.00143 -0.00106
O17 -0.00113 0.00196 -0.00249
O18 -0.00183 0.00316 -0.00172
Si1 0.00000 0.00000 0.00035
Si2 0.00000 0.00000 -0.00035
Ti1 0.00000 0.00000 0.00000
Re1 0.00000 0.00000 0.00000
Re2 0.00000 0.00000 0.00283
Re3 0.00000 0.00000 -0.00283
Re4 0.00000 0.00000 0.00283
Re5 0.00000 0.00000 0.00000
Re6 0.00000 0.00000 -0.00283

O1 moved by 0.01500 0.00000 0.00000
O1 -0.23170 -0.02458 -0.07969
O2 0.00313 -0.00479 0.00401
O3 -0.00250 -0.00013 0.00290
O4 -0.00025 -0.00071 0.00084
O5 0.00764 -0.00769 0.00222
O6 0.01221 0.00326 0.00430
O7 0.00256 0.00408 0.00355
O8 0.00287 0.00199 0.00422
O9 0.00352 -0.00187 -0.01014
O10 0.00091 -0.00002 0.00060
O11 0.00279 -0.00863 -0.00672
O12 0.00156 -0.00201 0.00227
O13 0.01789 0.00239 -0.00467
O14 -0.00410 -0.00009 0.00301
O15 0.03713 0.00880 -0.00576
O16 -0.00027 0.00071 0.00080
O17 0.00579 0.00052 0.00961
O18 0.02100 -0.01035 0.00953
Si1 -0.00181 0.00474 -0.00657
Si2 -0.00030 0.00021 -0.00634
Ti1 0.00402 0.01538 0.02466
Re1 -0.00048 -0.00002 -0.00227
Re2 -0.00341 -0.00022 0.00234
Re3 0.08342 0.02908 0.05495
Re4 -0.00229 0.00423 -0.00153
Re5 0.00012 -0.00022 -0.00253
Re6 0.04057 -0.01407 -0.00363

O1 moved by -0.01500 0.00000 0.00000
O1 0.22713 0.02775 0.07770
O2 0.00051 -0.00153 -0.00062
O3 -0.00080 0.00012 -0.00082
O4 -0.00140 -0.00217 -0.00299
O5 -0.01118 0.00115 -0.00571
O6 -0.01452 -0.00687 -0.00889
O7 0.00111 0.00225 -0.00012
O8 -0.00121 0.00085 -0.00212
O9 0.00109 0.00180 0.00491
O10 0.00242 0.00003 -0.00273
O11 0.00461 0.00858 0.00301
O12 0.00010 -0.00081 -0.00020
O13 -0.01593 -0.00537 0.00979
O14 -0.00322 0.00009 0.00041
O15 -0.04237 -0.00981 0.01131
O16 -0.00138 0.00215 -0.00294
O17 -0.00815 0.00350 -0.01490
O18 -0.02453 0.01647 -0.01254
Si1 0.00173 -0.00475 0.00737
Si2 0.00030 -0.00022 0.00573
Ti1 -0.00289 -0.01596 -0.02507
Re1 0.00048 0.00002 0.00231
Re2 0.00357 0.00014 0.00334
Re3 -0.07676 -0.02882 -0.05506
Re4 0.00218 -0.00412 0.00725
Re5 -0.00012 0.00022 0.00256
Re6 -0.04077 0.01533 -0.00098

O1 moved by 0.00000 0.00000 0.01500
O1 -0.07856 -0.13608 -0.28152
O2 0.00327 -0.00499 0.00670
O3 -0.00398 0.00009 0.00610
O4 0.00044 0.00076 0.00450
O5 0.00223 0.00387 0.01230
O6 0.00539 0.00933 0.02481
O7 0.00366 0.00633 0.00758
O8 0.00232 0.00402 0.00780
O9 -0.00234 0.01131 0.00770
O10 -0.00076 0.00011 0.00410
O11 -0.00233 0.00799 0.00455
O12 0.00207 -0.00340 0.00610
O13 -0.00583 0.01202 -0.03653
O14 -0.00595 0.00034 0.00670
O15 0.01333 0.00096 -0.03653
O16 0.00047 -0.00061 0.00410
O17 0.01097 0.00363 0.00770
O18 0.00809 0.00197 0.00455
Si1 0.00239 0.00413 -0.01948
Si2 -0.00018 -0.00031 -0.01798
Ti1 -0.00140 -0.00243 0.04818
Re1 -0.00050 0.00007 -0.00735
Re2 0.00122 -0.00321 -0.00768
Re3 0.05499 0.02493 0.12931
Re4 -0.00339 -0.00055 -0.00768
Re5 0.00031 -0.00040 -0.00735
Re6 -0.00590 0.06009 0.12931

O1 moved by 0.00000 0.00000 -0.01500
O1 0.07877 0.13644 0.27982
O2 0.00033 -0.00130 -0.00340
O3 0.00073 -0.00011 -0.00411
O4 -0.00212 -0.00368 -0.00674
O5 -0.00587 -0.01017 -0.01566
O6 -0.00780 -0.01352 -0.03033
O7 -0.00003 -0.00005 -0.00426
O8 -0.00069 -0.00120 -0.00577
O9 0.00712 -0.01153 -0.01306
O10 0.00412 -0.00011 -0.00632
O11 0.00982 -0.00817 -0.00758
O12 -0.00046 0.00058 -0.00411
O13 0.00863 -0.01603 0.04194
O14 -0.00129 -0.00036 -0.00340
O15 -0.01819 -0.00054 0.04194
O16 -0.00215 0.00352 -0.00632
O17 -0.01355 0.00040 -0.01306
O18 -0.01198 0.00442 -0.00758
Si1 -0.00237 -0.00410 0.02059
Si2 0.00018 0.00030 0.01769
Ti1 0.00011 0.00019 -0.05070
Re1 0.00049 -0.00006 0.00750
Re2 -0.00115 0.00317 0.01346
Re3 -0.04859 -0.02468 -0.13075
Re4 0.00332 0.00059 0.01346
Re5 -0.00030 0.00039 0.00750
Re6 0.00292 -0.05442 -0.13075

O2 moved by 0.01500 0.00000 0.00000
O1 0.00246 0.00289 0.00398
O2 -0.29289 0.02712 -0.09426
O3 -0.00227 0.00012 0.00268
O4 0.01994 0.00103 0.03078
O5 -0.00135 -0.00246 0.00011
O6 0.02179 0.00319 0.00779
O7 0.00449 0.00289 -0.00088
O8 0.00156 0.00222 0.00272
O9 -0.00589 0.00450 -0.00663
O10 0.00545 0.00751 -0.01666
O11 0.00283 0.00005 -0.00001
O12 0.00262 -0.00206 0.00304
O13 0.00187 -0.00290 0.00436
O14 0.05389 -0.03163 -0.00936
O15 -0.00333 -0.00027 0.00338
O16 -0.00112 -0.00204 -0.00438
O17 0.00835 0.00644 0.00156
O18 -0.00123 0.00237 0.00015
Si1 -0.00003 0.00025 -0.00560
Si2 0.04099 -0.01312 0.02178
Ti1 -0.00151 -0.00147 -0.00448
Re1 0.00193 -0.00549 -0.00375
Re2 0.05096 0.02165 0.01455
Re3 -0.00031 0.00035 -0.00494
Re4 0.09750 -0.02385 0.06012
Re5 -0.00669 0.00261 -0.00142
Re6 -0.00001 0.00012 -0.00464

O2 moved by -0.01500 0.00000 0.00000
O1 -0.00016 0.00106 0.00105
O2 0.29116 -0.03384 0.09212
O3 -0.00108 -0.00012 -0.00050
O4 -0.02151 -0.00389 -0.03324
O5 -0.00229 -0.00384 -0.00347
O6 -0.02374 -0.00694 -0.01229
O7 -0.00133 0.00213 0.00404
O8 0.00010 0.00069 -0.00053
O9 0.01039 -0.00437 0.00130
O10 -0.00236 -0.00770 0.01467
O11 0.00444 -0.00005 -0.00335
O12 -0.00094 -0.00085 -0.00084
O13 0.00042 -0.00106 0.00067
O14 -0.06219 0.03279 0.01278
O15 -0.00122 0.00026 0.00165
O16 -0.00060 0.00489 0.00235
O17 -0.01047 -0.00239 -0.00654
O18 -0.00238 0.00392 -0.00350
Si1 0.00003 -0.00024 0.00603
Si2 -0.04119 0.01559 -0.02399
Ti1 0.00138 0.00150 0.00440
Re1 -0.00196 0.00553 0.00358
Re2 -0.05044 -0.02286 -0.00750
Re3 0.00031 -0.00034 -0.00081
Re4 -0.09104 0.02282 -0.04821
Re5 0.00669 -0.00259 0.00123
Re6 0.00000 -0.00012 -0.00110

O2 moved by 0.00000 0.00000 0.01500
O1 0.00344 0.00480 0.00756
O2 -0.09163 0.15872 -0.31388
O3 -0.00442 0.00031 0.00815
O4 0.03148 -0.00069 0.03133
O5 -0.00004 -0.00020 0.00577
O6 0.00986 -0.00123 0.00378
O7 -0.00058 -0.01120 -0.03025
O8 0.00194 0.00399 0.00815
O9 -0.00387 -0.00915 0.00378
O10 -0.01514 -0.02761 0.03133
O11 0.00019 -0.00007 0.00577
O12 0.00381 -0.00660 0.00950
O13 0.00296 -0.00513 0.00840
O14 0.00999 -0.00509 -0.03025
O15 -0.00588 -0.00058 0.00756
O16 -0.00436 0.00755 0.00918
O17 0.00282 -0.00488 0.01152
O18 0.00000 0.00000 0.00596
Si1 -0.00041 0.00070 -0.02470
Si2 0.00817 -0.01416 0.05891
Ti1 -0.00021 0.00036 -0.02094
Re1 0.00150 0.00348 -0.01168
Re2 -0.00947 -0.06834 0.12442
Re3 -0.00030 0.00017 -0.01105
Re4 0.06392 -0.02597 0.12442
Re5 -0.00376 0.00045 -0.01168
Re6 0.00001 0.00035 -0.01105

O2 moved by 0.00000 0.00000 -0.01500
O1 -0.00119 -0.00087 -0.00255
O2 0.09468 -0.16400 0.31495
O3 0.00109 -0.00031 -0.00601
O4 -0.03394 -0.00228 -0.03433
O5 -0.00362 -0.00612 -0.00918
O6 -0.01222 -0.00274 -0.00835
O7 0.00433 0.01720 0.03354
O8 -0.00027 -0.00110 -0.00601
O9 0.00848 0.00921 -0.00835
O10 0.01895 0.02825 -0.03433
O11 0.00711 0.00007 -0.00918
O12 -0.00219 0.00379 -0.00742
O13 -0.00070 0.00122 -0.00344
O14 -0.01706 0.00485 0.03354
O15 0.00135 0.00059 -0.00255
O16 0.00282 -0.00489 -0.01152
O17 -0.00512 0.00887 -0.01644
O18 -0.00365 0.00632 -0.00936
Si1 0.00041 -0.00071 0.02533
Si2 -0.01089 0.01886 -0.06264
Ti1 0.00025 -0.00043 0.02103
Re1 -0.00146 -0.00352 0.01163
Re2 0.00738 0.06344 -0.11535
Re3 0.00032 -0.00017 0.00536
Re4 -0.05863 0.02533 -0.11535
Re5 0.00378 -0.00049 0.01163
Re6 -0.00001 -0.00036 0.00536

O3 moved by -0.00750 0.01299 0.00000
O1 0.00146 0.00300 0.00378
O2 0.00223 -0.00375 0.00340
O3 0.16700 -0.24392 -0.09202
O4 -0.00262 0.01933 0.00635
O5 -0.01038 0.01588 0.03081
O6 -0.00077 -0.00110 -0.00116
O7 0.00202 0.00413 0.00285
O8 -0.00122 0.00408 -0.00305
O9 0.00132 0.00013 -0.00119
O10 0.00063 0.01168 0.00307
O11 0.00080 -0.00198 -0.00528
O12 -0.05107 0.03070 -0.00841
O13 0.00168 -0.00246 0.00360
O14 -0.00508 0.00126 0.00475
O15 -0.00380 0.00148 0.00403
O16 0.00790 -0.00144 -0.00308
O17 -0.00072 0.00132 -0.00134
O18 0.00277 0.00984 -0.01731
Si1 -0.02909 0.03042 0.02048
Si2 -0.00311 -0.00254 -0.00673
Ti1 0.00018 -0.00027 -0.00475
Re1 -0.07338 0.07274 0.06192
Re2 0.00019 -0.00041 0.00109
Re3 0.00549 -0.00464 -0.00417
Re4 0.00016 0.00024 0.00083
Re5 -0.00693 0.05727 0.00739
Re6 -0.00566 -0.00098 -0.00588

O3 moved by 0.00750 -0.01299 0.00000
O1 0.00083 0.00094 0.00125
O2 0.00143 -0.00260 0.00010
O3 -0.16786 0.23904 0.08837
O4 0.00106 -0.02184 -0.00797
O5 0.00670 -0.02213 -0.03460
O6 -0.00148 -0.00279 -0.00378
O7 0.00163 0.00222 0.00064
O8 0.00200 -0.00231 0.00487
O9 0.00316 -0.00013 -0.00375
O10 0.00271 -0.01146 -0.00513
O11 0.00654 0.00193 0.00190
O12 0.05416 -0.03377 0.01051
O13 0.00061 -0.00148 0.00142
O14 -0.00225 -0.00123 -0.00124
O15 -0.00078 -0.00148 0.00102
O16 -0.00944 0.00433 0.00072
O17 -0.00152 0.00258 -0.00360
O18 -0.00649 -0.00381 0.01401
Si1 0.03136 -0.02941 -0.02121
Si2 0.00316 0.00244 0.00585
Ti1 -0.00017 0.00027 0.00457
Re1 0.06911 -0.06755 -0.05558
Re2 -0.00019 0.00041 0.00451
Re3 -0.00547 0.00464 -0.00166
Re4 -0.00016 -0.00024 0.00477
Re5 0.00566 -0.05753 -0.00605
Re6 0.00571 0.00097 0.00007

O3 moved by 0.00000 0.00000 0.01500
O1 0.00299 0.00446 0.00760
O2 0.00342 -0.00594 0.00877
O3 0.17941 0.00000 -0.32187
O4 -0.00272 0.00569 0.00803
O5 -0.01733 0.02440 0.03069
O6 0.00053 0.00116 0.00270
O7 0.00342 0.00594 0.00877
O8 -0.00877 -0.00863 -0.03025
O9 -0.00156 0.00000 0.00311
O10 -0.00653 0.00000 0.01418
O11 0.01026 0.00000 0.00855
O12 -0.00877 0.00863 -0.03025
O13 0.00299 -0.00446 0.00760
O14 -0.00752 0.00000 0.01016
O15 -0.00858 0.00000 0.00926
O16 -0.00272 -0.00569 0.00803
O17 0.00053 -0.00116 0.00270
O18 -0.01733 -0.02440 0.03069
Si1 -0.01364 0.00000 0.05580
Si2 -0.00416 0.00000 -0.02567
Ti1 0.00110 0.00000 -0.02021
Re1 -0.05482 0.03909 0.12407
Re2 0.00016 -0.00046 -0.00538
Re3 0.00215 -0.00283 -0.01289
Re4 0.00016 0.00046 -0.00538
Re5 -0.05482 -0.03909 0.12407
Re6 0.00215 0.00283 -0.01289

O3 moved by 0.00000 0.00000 -0.01500
O1 -0.00073 -0.00053 -0.00261
O2 0.00023 -0.00035 -0.00539
O3 -0.18125 0.00000 0.32095
O4 0.00108 -0.00865 -0.00966
O5 0.01401 -0.03143 -0.03496
O6 -0.00280 -0.00509 -0.00771
O7 0.00023 0.00035 -0.00539
O8 0.01014 0.01142 0.03228
O9 0.00610 0.00000 -0.00813
O10 0.00985 0.00000 -0.01619
O11 -0.00321 0.00000 -0.01215
O12 0.01014 -0.01142 0.03228
O13 -0.00073 0.00053 -0.00261
O14 0.00023 0.00000 -0.00676
O15 0.00411 0.00000 -0.00431
O16 0.00108 0.00865 -0.00966
O17 -0.00280 0.00509 -0.00771
O18 0.01401 0.03143 -0.03496
Si1 0.01879 0.00000 -0.05822
Si2 0.00408 0.00000 0.02519
Ti1 -0.00111 0.00000 0.02026
Re1 0.05161 -0.03489 -0.12050
Re2 -0.00017 0.00044 0.01110
Re3 -0.00218 0.00283 0.00713
Re4 -0.00017 -0.00044 0.01110
Re5 0.05161 0.03489 -0.12050
Re6 -0.00218 -0.00283 0.00713

Si1 moved by 0.00472 0.00000 0.01424
O1 -0.00604 -0.00801 -0.01578
O2 -0.00373 0.00651 -0.02231
O3 -0.02249 0.00000 0.05006
O4 -0.00698 -0.01052 -0.02457
O5 0.03136 0.03622 0.05708
O6 -0.00699 -0.01188 -0.01956
O7 -0.00373 -0.00651 -0.02231
O8 0.03502 0.04207 0.05976
O9 0.01382 0.00000 -0.01940
O10 0.01556 0.00000 -0.02652
O11 -0.01883 0.00000 0.05022
O12 0.03502 -0.04207 0.05976
O13 -0.00604 0.00801 -0.01578
O14 0.00729 0.00000 -0.02192
O15 0.01301 0.00000 -0.01800
O16 -0.00698 0.01052 -0.02457
O17 -0.00699 0.01188 -0.01956
O18 0.03136 -0.03622 0.05708
Si1 -0.11443 0.00000 -0.48665
Si2 -0.00100 0.00000 0.07899
Ti1 -0.00047 0.00000 0.06507
Re1 0.00551 -0.01233 0.05490
Re2 0.00008 -0.00010 0.02854
Re3 0.00555 0.01193 0.04601
Re4 0.00008 0.00010 0.02854
Re5 0.00551 0.01233 0.05490
Re6 0.00555 -0.01193 0.04601

Si1 moved by -0.00472 0.00000 -0.01424
O1 0.00830 0.01192 0.02076
O2 0.00732 -0.01274 0.02539
O3 0.01858 0.00000 -0.04790
O4 0.00532 0.00764 0.02236
O5 -0.03798 -0.04817 -0.06425
O6 0.00464 0.00781 0.01439
O7 0.00732 0.01274 0.02539
O8 -0.03040 -0.03363 -0.05351
O9 -0.00912 0.00000 0.01422
O10 -0.01223 0.00000 0.02430
O11 0.02652 0.00000 -0.05311
O12 -0.03040 0.03363 -0.05351
O13 0.00830 -0.01192 0.02076
O14 -0.01449 0.00000 0.02501
O15 -0.01751 0.00000 0.02302
O16 0.00532 -0.00764 0.02236
O17 0.00464 -0.00781 0.01439
O18 -0.03798 0.04817 -0.06425
Si1 0.11463 0.00000 0.48683
Si2 0.00100 0.00000 -0.07882
Ti1 0.00048 0.00000 -0.06491
Re1 -0.00520 0.01229 -0.05465
Re2 -0.00008 0.00011 -0.02250
Re3 -0.00585 -0.01198 -0.05231
Re4 -0.00008 -0.00011 -0.02250
Re5 -0.00520 -0.01229 -0.05465
Re6 -0.00585 0.01198 -0.05231

Ti1 moved by 0.00472 0.00000 0.01424
O1 0.02706 0.05037 0.05099
O2 -0.00280 0.00360 -0.01831
O3 0.00705 0.00000 -0.01778
O4 -0.00535 -0.00910 -0.02041
O5 -0.00653 -0.01004 -0.02162
O6 0.02234 0.04132 0.04230
O7 -0.00280 -0.00360 -0.01831
O8 -0.00369 -0.00621 -0.01830
O9 -0.03447 0.00000 0.04467
O10 0.01039 0.00000 -0.01989
O11 0.01243 0.00000 -0.02138
O12 -0.00369 0.00621 -0.01830
O13 0.02706 -0.05037 0.05099
O14 0.00511 0.00000 -0.01812
O15 -0.04063 0.00000 0.05001
O16 -0.00535 0.00910 -0.02041
O17 0.02234 -0.04132 0.04230
O18 -0.00653 0.01004 -0.02162
Si1 -0.00048 0.00000 0.06519
Si2 -0.00048 0.00000 0.06469
Ti1 -0.05305 0.00000 -0.45287
Re1 0.00012 0.00001 0.02557
Re2 0.00774 0.01318 0.05914
Re3 0.00817 -0.01363 0.05339
Re4 0.00774 -0.01318 0.05914
Re5 0.00012 -0.00001 0.02557
Re6 0.00817 0.01363 0.05339

Re1 moved by 0.00472 0.00000 0.01424
O1 -0.00119 -0.00225 -0.00470
O2 -0.00104 -0.00048 -0.00890
O3 -0.03877 0.01584 0.09965
O4 0.02190 0.06801 0.11414
O5 -0.00470 -0.00590 -0.01230
O6 -0.00351 -0.00577 -0.00945
O7 -0.00157 -0.00140 -0.01053
O8 0.08239 0.04142 0.13254
O9 0.00673 -0.00016 -0.00949
O10 -0.03667 -0.01756 0.09904
O11 0.00841 -0.00331 -0.01203
O12 0.02407 -0.06896 0.11458
O13 -0.00124 0.00184 -0.00446
O14 0.00116 0.00337 -0.00866
O15 0.00221 0.00016 -0.00449
O16 0.08983 -0.03878 0.13655
O17 -0.00346 0.00619 -0.00970
O18 -0.00515 0.00774 -0.01397
Si1 0.00510 0.01210 0.05491
Si2 0.00562 -0.01253 0.05464
Ti1 0.00012 0.00000 0.02561
Re1 -0.18591 0.00009 -0.62267
Re2 -0.00013 -0.00041 0.01909
Re3 -0.00011 0.00044 0.01326
Re4 0.00033 -0.00001 0.01667
Re5 0.03527 0.00035 -0.16020
Re6 0.00031 -0.00003 0.01088

Re2 moved by 0.00472 0.00000 0.01424
O1 -0.00043 -0.00197 -0.00713
O2 0.02851 -0.06705 0.11211
O3 0.00169 0.00015 -0.00665
O4 -0.00301 -0.00363 -0.01007
O5 -0.00387 -0.00630 -0.00952
O6 0.00999 0.06037 0.12028
O7 0.07848 0.04573 0.13191
O8 -0.00092 -0.00181 -0.00684
O9 -0.02622 -0.02143 0.10679
O10 0.00569 -0.00293 -0.00979
O11 0.00708 -0.00010 -0.00933
O12 -0.00099 0.00138 -0.00660
O13 -0.00370 0.00078 -0.00864
O14 -0.04184 0.01171 0.09820
O15 0.00253 0.00295 -0.00688
O16 -0.00410 0.00525 -0.01162
O17 0.08078 -0.02920 0.14051
O18 -0.00349 0.00642 -0.00942
Si1 0.00008 0.00010 0.02562
Si2 0.00540 0.01174 0.04841
Ti1 0.00812 -0.01360 0.05661
Re1 -0.00011 0.00044 0.01602
Re2 -0.17305 0.00003 -0.61040
Re3 0.00047 -0.00002 0.01176
Re4 0.03228 0.00101 -0.17859
Re5 0.00031 -0.00001 0.01365
Re6 0.00030 -0.00001 0.00959

Re2 moved by -0.00472 0.00000 -0.01424
O1 0.00272 0.00603 0.01220
O2 -0.02427 0.06251 -0.11019
O3 -0.00507 -0.00016 0.00890
O4 0.00139 0.00074 0.00807
O5 0.00025 0.00003 0.00625
O6 -0.01304 -0.06252 -0.12379
O7 -0.08371 -0.03952 -0.13429
O8 0.00260 0.00475 0.00911
O9 0.02986 0.01939 -0.11029
O10 -0.00248 0.00301 0.00786
O11 0.00015 0.00010 0.00606
O12 0.00268 -0.00429 0.00886
O13 0.00604 -0.00479 0.01354
O14 0.03565 -0.01330 -0.09618
O15 -0.00712 -0.00291 0.01182
O16 0.00254 -0.00243 0.00961
O17 -0.07408 0.03315 -0.13898
O18 -0.00012 -0.00016 0.00616
Si1 -0.00009 -0.00010 -0.02546
Si2 -0.00600 -0.01218 -0.04988
Ti1 -0.00781 0.01322 -0.05589
Re1 0.00013 -0.00041 -0.01633
Re2 0.17337 0.00004 0.61567
Re3 -0.00048 0.00002 -0.01746
Re4 -0.03247 -0.00019 0.18382
Re5 -0.00033 -0.00003 -0.01390
Re6 -0.00031 -0.00002 -0.01528
```

## The modes' shifts

Each relaxed mode's eigenvector was applied to the two cells' dynamical matrices, which gives its frequency in each to first order and keeps the modes paired. The bulk modulus from the two cells is 7.6977/0.02400 = 320.7 GPa. For the highest mode the slope is (942.56 − 908.30)/7.6977 = 4.45 cm⁻¹ per GPa, and its Grüneisen parameter, the modulus times the slope over the frequency, is 320.7 × 4.45/925.3 = 1.54. An error bar is half the difference between the slopes from squeezing and from stretching, so it holds both the noise and the curvature.

| cm⁻¹ | Symmetry | Squeezed | Stretched | Slope (cm⁻¹ per GPa) | Grüneisen parameter | Kinetic energy and motion |
| --- | --- | --- | --- | --- | --- | --- |
| 101.23 | Eg | 103.17 | 99.34 | 0.50 ± 0.01 | 1.57 | Re 83%, O 15% |
| 109.50 | Eu | 111.58 | 107.46 | 0.54 ± 0.02 | 1.57 | Re 82% |
| 144.71 | A1g | 147.30 | 142.15 | 0.67 ± 0.02 | 1.48 | Re 82%, O 16% |
| 158.35 | A2u | 161.17 | 155.57 | 0.73 ± 0.02 | 1.47 | Re 83% |
| 196.07 | A2g | 197.61 | 194.55 | 0.40 ± 0.01 | 0.65 | Re 97% |
| 200.68 | A1u | 202.60 | 198.78 | 0.50 ± 0.02 | 0.79 | Re 97% |
| 208.02 | A2g | 210.13 | 205.93 | 0.55 ± 0.02 | 0.84 | Re 98% |
| 209.92 | Eu | 214.89 | 205.02 | 1.28 ± 0.03 | 1.96 | Re 55%, Ti 40% |
| 234.49 | Eg | 237.87 | 231.15 | 0.87 ± 0.02 | 1.19 | Re 88% |
| 245.96 | Eg | 249.90 | 242.05 | 1.02 ± 0.03 | 1.33 | Re 91% |
| 248.78 | Eu | 250.72 | 246.85 | 0.50 ± 0.02 | 0.65 | O 42%, Re 35%, Ti 22% |
| 292.93 | Eg | 293.68 | 292.13 | 0.20 ± 0.02 | 0.22 | O 79% |
| 321.16 | Eu | 323.85 | 318.52 | 0.69 ± 0.02 | 0.69 | O 61%, Re 16% |
| 341.02 | Eg | 343.08 | 339.03 | 0.53 ± 0.01 | 0.49 | O 89% |
| 346.58 | Eu | 347.99 | 345.22 | 0.36 ± 0.01 | 0.33 | O 74%, Ti 16% |
| 359.84 | Eg | 361.87 | 357.86 | 0.52 ± 0.01 | 0.46 | O 93% |
| 368.31 | A2u | 370.28 | 366.09 | 0.54 ± 0.05 | 0.47 | Ti 52%, O 44% |
| 371.68 | Eu | 373.68 | 369.69 | 0.52 ± 0.02 | 0.45 | O 92% |
| 427.81 | A2u | 432.27 | 423.47 | 1.14 ± 0.02 | 0.86 | O 79% |
| 445.03 | A1g | 449.98 | 440.15 | 1.28 ± 0.03 | 0.92 | O 79%, Si 17% |
| 455.95 | A2u | 460.31 | 451.59 | 1.13 ± 0.04 | 0.80 | O 65%, Ti 21% |
| 457.92 | A1g | 461.69 | 454.26 | 0.97 ± 0.02 | 0.68 | O 94% |
| 458.81 | Eu | 466.42 | 451.25 | 1.97 ± 0.05 | 1.38 | O 62%, Si 26% |
| 465.02 | Eg | 472.86 | 457.31 | 2.02 ± 0.04 | 1.39 | Si 51%, O 45% |
| 476.97 | Eu | 484.81 | 469.15 | 2.03 ± 0.06 | 1.37 | O 75%, Si 22% |
| 495.35 | A2g | 503.53 | 487.20 | 2.12 ± 0.06 | 1.37 | O 97% |
| 497.48 | A1u | 505.88 | 489.12 | 2.18 ± 0.06 | 1.40 | O 98% |
| 500.59 | A2u | 507.17 | 494.10 | 1.70 ± 0.04 | 1.09 | O 68%, Si 27% |
| 518.98 | A1u | 527.48 | 510.54 | 2.20 ± 0.06 | 1.36 | O 100% |
| 520.14 | A2g | 528.70 | 511.62 | 2.22 ± 0.06 | 1.37 | O 99% |
| 524.02 | Eg | 532.08 | 515.99 | 2.09 ± 0.06 | 1.28 | O 92% |
| 524.54 | A1g | 529.21 | 519.94 | 1.20 ± 0.03 | 0.74 | O 99% |
| 530.46 | A2u | 537.88 | 523.07 | 1.92 ± 0.06 | 1.16 | Si 57%, O 37% |
| 567.52 | A2g | 576.72 | 558.43 | 2.38 ± 0.06 | 1.34 | O 99% |
| 571.51 | A1u | 580.53 | 562.60 | 2.33 ± 0.06 | 1.31 | O 100% |
| 576.06 | A1g | 580.41 | 571.63 | 1.14 ± 0.05 | 0.63 | Si 61%, O 37% |
| 582.73 | Eu | 591.59 | 573.97 | 2.29 ± 0.06 | 1.26 | O 70%, Si 27% |
| 603.03 | Eg | 612.10 | 594.04 | 2.35 ± 0.06 | 1.25 | O 78%, Si 20% |
| 614.84 | Eu | 623.42 | 606.33 | 2.22 ± 0.06 | 1.16 | O 96% |
| 628.11 | Eg | 636.75 | 619.55 | 2.24 ± 0.06 | 1.14 | O 95% |
| 668.93 | Eu | 686.54 | 651.48 | 4.55 ± 0.11 | 2.18 | O 98% |
| 697.88 | Eg | 715.59 | 680.32 | 4.58 ± 0.11 | 2.11 | O 100% |
| 714.07 | Eg | 731.53 | 696.76 | 4.52 ± 0.11 | 2.03 | O 98% |
| 722.95 | Eu | 740.41 | 705.64 | 4.52 ± 0.11 | 2.00 | O 98%; stretches Si–O |
| 723.82 | A2u | 740.89 | 706.89 | 4.42 ± 0.11 | 1.96 | O 91% |
| 799.44 | Eg | 818.65 | 780.43 | 4.97 ± 0.12 | 1.99 | O 96%; stretches Si–O |
| 804.24 | Eu | 823.80 | 784.87 | 5.06 ± 0.12 | 2.02 | O 95%; stretches Si–O |
| 855.68 | A1g | 873.51 | 838.01 | 4.61 ± 0.11 | 1.73 | O 95% |
| 861.37 | A2u | 880.19 | 842.64 | 4.88 ± 0.13 | 1.82 | O 86%; stretches Si–O |
| 918.02 | A2u | 935.29 | 900.93 | 4.46 ± 0.11 | 1.56 | O 97%; stretches Si–O |
| 920.54 | A1g | 939.27 | 901.94 | 4.85 ± 0.12 | 1.69 | O 81%, Si 18%; stretches Si–O |
| 925.34 | A1g | 942.56 | 908.30 | 4.45 ± 0.11 | 1.54 | O 99%; stretches Si–O |

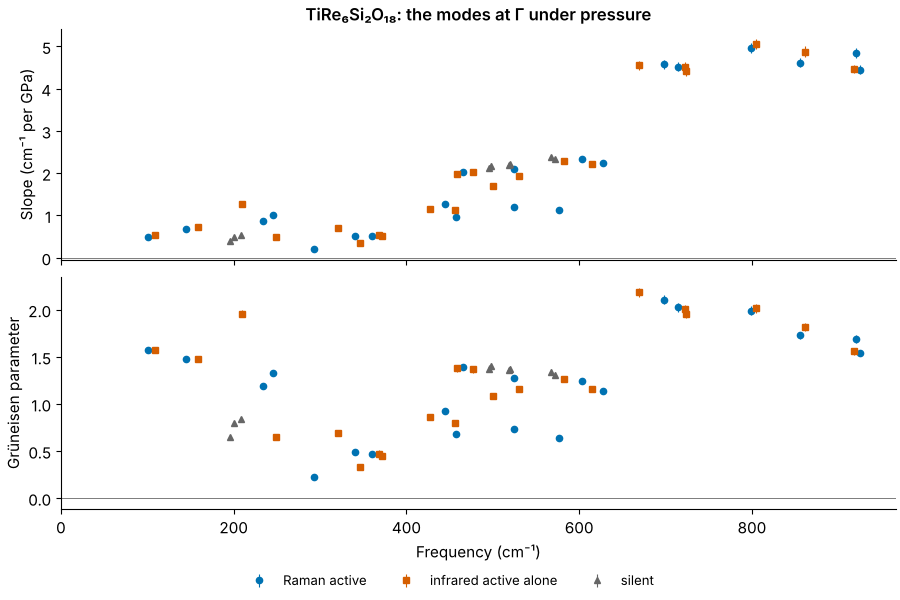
The slope with pressure (top) and the Grüneisen parameter (bottom) of each mode at Γ of polymorph S1 of TiRe6Si2O18. An error bar is half the difference between the slopes from squeezing and from stretching.

The error bars are numerical, and rounded up. They leave out the functional's own error, which is usually the larger, and all effects of temperature.

```
Our DFT code, r²SCAN+rVV10, the stress and forces of a strained cell: 27 atoms (P-31m at rest), 10×10×3 k-points, 500 eV, 5 s (median of 12 runs) on one NVIDIA H100 GPU
Our DFT code, r²SCAN+rVV10, the forces in the squeezed cell: 27 atoms (P-31m at rest), 9×9×3 k-points, 500 eV, 4 s (median of 19 runs) on one NVIDIA H100 GPU
Our DFT code, r²SCAN+rVV10, the forces in the stretched cell: 27 atoms (P-31m at rest), 9×9×3 k-points, 500 eV, 4 s (median of 19 runs) on one NVIDIA H100 GPU
```
